# Raman spectrum: MgHg2B12O21, polymorph F1

The nominal charges in MgHg2B12O21 are Mg +2, Hg +2, B +3 and O -2.

The state of this polymorph that was run is F1-1.

## The Raman tensors

A vibration scatters light if it changes the polarisability. The modes are from r²SCAN+rVV10. Third-order perturbation theory in r²SCAN, in our DFT code, gives how a shift of each atom changes the cell's polarisability. It also gives an estimate of its own error.

It returned these slopes of the polarisability in Å², for a shift of each atom along each axis, and 0.0069 Å² as its estimate of any one's error. They were then made to sum to zero over the atoms, and averaged over the symmetry.

| Atom | Shift | xx | yy | zz | yz | xz | xy |
| --- | --- | --- | --- | --- | --- | --- | --- |
| B1 | x | 0.5045 | 0.6118 | -0.4162 | 2.8009 | 0.7471 | -0.2336 |
| B1 | y | 0.1592 | 2.0860 | -1.6715 | 0.2394 | -0.4796 | 1.2567 |
| B1 | z | -1.5852 | -1.1481 | -4.1605 | 0.7636 | 1.8598 | 0.0313 |
| B2 | x | -0.8734 | 2.1567 | 1.3503 | 2.8433 | 2.0098 | 1.7916 |
| B2 | y | -0.6411 | -0.8929 | 0.3153 | 1.5223 | -1.9682 | -2.5624 |
| B2 | z | 0.8172 | -0.0585 | 1.4193 | -1.1190 | -2.6155 | -3.0585 |
| B3 | x | 0.3716 | 0.2673 | 2.0448 | -1.4191 | -1.2344 | 0.7063 |
| B3 | y | -0.0984 | 1.4545 | -1.5495 | 0.6405 | -0.7067 | -0.0752 |
| B3 | z | -0.6852 | -0.8729 | 0.7308 | 0.1343 | -0.5747 | 0.0202 |
| B4 | x | 2.3975 | 0.0568 | 0.0593 | 0.4128 | 0.0355 | 0.1491 |
| B4 | y | 2.8179 | -2.0294 | 0.1282 | 2.3984 | -1.2962 | 1.3114 |
| B4 | z | -2.6345 | 2.5617 | 1.9888 | -1.1310 | -1.5961 | -0.1267 |
| B5 | x | 0.1703 | 1.9769 | -1.4512 | -0.4447 | 0.3712 | 0.6522 |
| B5 | y | 0.9266 | 1.9127 | -0.0507 | 0.2054 | 0.6785 | 0.4321 |
| B5 | z | -0.3984 | -0.0235 | -1.9292 | -0.3467 | -0.2910 | -0.1507 |
| B6 | x | -0.8325 | -0.9627 | -3.7677 | -2.2907 | 1.0183 | 0.6336 |
| B6 | y | 0.4660 | 0.5421 | 0.7436 | 0.0188 | 0.2833 | -0.3961 |
| B6 | z | -0.2142 | -0.2821 | -3.2301 | -1.9399 | 1.1394 | 1.2948 |
| B7 | x | 1.0408 | -1.8911 | -0.3203 | -0.8286 | -0.6022 | -0.5619 |
| B7 | y | -1.5635 | -0.6095 | -1.1264 | 0.3340 | 0.2003 | 0.2568 |
| B7 | z | 0.6834 | -2.2140 | -0.3438 | -1.0919 | -0.1238 | -0.5686 |
| B8 | x | -0.2668 | -0.1460 | -0.5720 | -0.0945 | -0.8517 | -0.4620 |
| B8 | y | 0.0708 | -2.3425 | 0.2237 | 0.3326 | 0.1331 | -0.8437 |
| B8 | z | -1.9543 | 2.1813 | -2.3829 | 0.1826 | 1.0038 | 1.1374 |
| B9 | x | 1.1669 | -2.0856 | 0.7707 | 0.5431 | -0.3034 | 0.8792 |
| B9 | y | 2.1565 | 0.7760 | 0.1917 | -0.4154 | -0.3209 | 0.7472 |
| B9 | z | 0.5781 | -1.5455 | 2.3299 | 1.0297 | -0.7462 | 0.2118 |
| B10 | x | -0.0439 | 0.9213 | -2.0265 | 0.3712 | 0.5399 | -1.1728 |
| B10 | y | -0.8613 | -1.4955 | -3.0580 | 1.3130 | 0.2927 | -0.4201 |
| B10 | z | 0.2726 | 0.1267 | 0.8759 | -0.4539 | -0.9873 | 0.2641 |
| B11 | x | 0.0566 | 0.3499 | 0.1011 | -0.6558 | -0.0148 | -0.1970 |
| B11 | y | -1.0338 | -1.3163 | -0.6115 | 1.1168 | 0.4540 | -0.2668 |
| B11 | z | -0.3181 | -0.2945 | 0.5511 | 0.6882 | 0.4244 | 0.2339 |
| B12 | x | 0.2128 | 2.6741 | 0.0530 | -0.4016 | 0.1157 | 0.3203 |
| B12 | y | 3.5389 | 0.3641 | -0.2141 | -1.3197 | 1.3606 | -0.6909 |
| B12 | z | -0.3719 | 1.9724 | 0.3581 | -0.0392 | -0.3305 | 0.4706 |
| O1 | x | 0.3216 | 1.5914 | 1.2643 | -0.5261 | -0.7933 | -1.5275 |
| O1 | y | -1.5738 | 0.0955 | -0.5480 | -1.8350 | -0.3414 | -0.6439 |
| O1 | z | 2.0624 | -0.3082 | -0.0975 | 0.0339 | 0.5678 | 0.6405 |
| O2 | x | 1.2350 | 0.9332 | 1.4703 | -1.2745 | -0.4051 | 0.1536 |
| O2 | y | 0.3962 | -0.2058 | 2.1770 | -0.5724 | -0.0730 | -0.0982 |
| O2 | z | 1.1228 | 1.7475 | 1.9754 | 1.3986 | -0.2998 | -0.3896 |
| O3 | x | 2.9356 | 2.2697 | 3.1700 | 1.1624 | -0.7641 | -0.5440 |
| O3 | y | -1.0943 | -1.9783 | -2.1028 | -0.6092 | 0.1040 | 0.3567 |
| O3 | z | -1.4083 | -2.0926 | -0.3665 | 0.1884 | -0.1542 | -1.0509 |
| O4 | x | 2.8790 | 0.0225 | -1.3690 | -1.3194 | -2.2417 | -2.5703 |
| O4 | y | -3.1443 | -4.5329 | -4.4246 | -2.5751 | 1.6850 | 2.1214 |
| O4 | z | -1.9268 | -0.9553 | -3.5635 | -1.7918 | 1.5758 | 1.2869 |
| O5 | x | -0.7225 | -0.8036 | -0.8078 | -0.5190 | 0.5433 | -0.7050 |
| O5 | y | -2.5328 | 1.9079 | -0.3977 | -0.2894 | -0.2514 | -0.2581 |
| O5 | z | -0.1065 | -0.2578 | -0.9329 | -0.1107 | 0.1368 | -0.6802 |
| O6 | x | 0.4088 | -0.3107 | 0.7023 | 0.5238 | 0.1632 | -0.0193 |
| O6 | y | -0.4963 | -0.3893 | -0.1517 | 0.0183 | 0.0618 | -0.1787 |
| O6 | z | 0.0221 | 0.1572 | -0.2244 | -0.8384 | 0.1919 | -0.0809 |
| O7 | x | -0.8769 | -0.1922 | 0.0506 | 0.8221 | -0.3436 | 0.4635 |
| O7 | y | 0.2780 | 1.5784 | 1.0884 | -0.1036 | -0.0421 | -0.3326 |
| O7 | z | -0.8438 | -0.6384 | -0.5565 | 1.0266 | 0.1001 | 0.3223 |
| O8 | x | -0.4574 | -0.0100 | -0.2799 | 0.3095 | 0.3816 | -0.0424 |
| O8 | y | -0.2828 | -0.6170 | -0.3127 | -0.5383 | -0.3194 | 0.1671 |
| O8 | z | 0.8478 | -0.5234 | 0.1437 | -0.4141 | -0.2771 | -0.2440 |
| O9 | x | 0.8626 | -0.6281 | 1.0890 | -0.6691 | -0.4978 | -0.3443 |
| O9 | y | -0.2185 | -1.7783 | 0.7985 | -0.4153 | -0.4809 | 0.0181 |
| O9 | z | -0.0303 | -0.0950 | -0.1386 | -0.0148 | 0.1359 | 0.1554 |
| O10 | x | -1.7163 | -0.4941 | -0.5394 | -0.0765 | -1.1445 | 0.5064 |
| O10 | y | -0.2891 | -1.3608 | 0.4980 | 0.1137 | 0.2352 | -0.6612 |
| O10 | z | -1.3322 | -0.4334 | 0.0953 | 0.6352 | -1.1253 | -0.4020 |
| O11 | x | 1.4226 | 0.6150 | 0.3945 | 0.4977 | -0.2587 | -0.1049 |
| O11 | y | 1.1962 | 1.4538 | 1.2933 | -0.5952 | -0.0041 | 0.1460 |
| O11 | z | -0.7186 | -0.5692 | -1.2172 | -0.5575 | 0.3539 | 0.0457 |
| O12 | x | -0.9830 | -2.2465 | -1.1748 | -0.7202 | 0.6902 | -0.3163 |
| O12 | y | -3.0508 | 0.4561 | -0.4385 | 0.4532 | -0.6336 | -0.0113 |
| O12 | z | 1.3367 | -1.2432 | 0.0377 | -0.6802 | 0.9331 | -0.2356 |
| O13 | x | -1.6822 | 0.2646 | -1.1462 | 0.3576 | 0.2931 | -0.7599 |
| O13 | y | -2.5489 | 0.0705 | -0.8762 | -0.1741 | 0.2848 | -0.7915 |
| O13 | z | 0.5675 | -1.2328 | -1.0229 | -0.7667 | -0.1633 | 0.5180 |
| O14 | x | -1.0432 | -0.7055 | -0.2935 | -0.1264 | 0.2622 | 0.6392 |
| O14 | y | 1.3033 | 2.1404 | 3.6682 | -1.2201 | -0.3949 | 0.2909 |
| O14 | z | 0.4480 | 0.1337 | -0.9329 | 0.9452 | -0.0246 | -0.2297 |
| O15 | x | 1.7890 | 0.9221 | 1.5476 | 0.0861 | 0.5258 | 0.0686 |
| O15 | y | -0.7063 | -0.3016 | -0.3903 | -0.1859 | -0.0989 | 0.3996 |
| O15 | z | 1.2910 | 0.1803 | 2.6842 | -0.1040 | 0.5140 | -0.2212 |
| O16 | x | 0.9278 | 2.0269 | 0.6873 | 0.6683 | 0.8252 | 0.5457 |
| O16 | y | 3.6453 | 6.3030 | 4.5035 | 1.3148 | -0.1494 | -0.1572 |
| O16 | z | 2.0529 | 2.2590 | 2.7443 | 1.9781 | -0.1223 | -0.4239 |
| O17 | x | 0.0455 | -0.4346 | 0.9596 | 0.3894 | -0.0749 | 0.2779 |
| O17 | y | 1.5043 | 1.7484 | 2.7387 | -0.5263 | 0.2112 | -0.2184 |
| O17 | z | -0.8789 | -0.5739 | -0.4567 | 1.0055 | 0.0900 | -0.0911 |
| O18 | x | -0.1004 | -0.3032 | 0.6095 | 0.3892 | -0.1359 | -0.5417 |
| O18 | y | -0.3875 | 0.8391 | -1.0481 | -0.1469 | -0.0834 | 0.3932 |
| O18 | z | 0.4430 | -0.1794 | 1.5901 | 0.2386 | -0.3340 | -0.4905 |
| O19 | x | -0.5007 | 0.3330 | -0.9011 | 0.0024 | 0.1925 | 0.1372 |
| O19 | y | 0.6633 | 1.0376 | 1.0133 | 0.2270 | 0.2014 | -0.0943 |
| O19 | z | -0.3336 | -0.1842 | -2.1882 | 0.2277 | 0.3435 | -0.2758 |
| O20 | x | -3.7504 | -1.5305 | -0.0523 | -0.4207 | -0.3630 | 0.1826 |
| O20 | y | 2.3210 | 0.3079 | 1.1747 | -0.2235 | 0.0395 | 0.5280 |
| O20 | z | 0.5446 | -0.4512 | -1.2976 | 0.5433 | 0.4396 | -0.2274 |
| O21 | x | -4.3224 | -4.1928 | -1.9068 | -2.0279 | 1.2771 | 0.8687 |
| O21 | y | -1.1810 | -1.7003 | -0.9805 | -0.1050 | 0.3267 | 0.4869 |
| O21 | z | -0.9221 | -0.8421 | -2.0088 | 0.3440 | -0.3037 | 0.5060 |
| Mg1 | x | -0.4414 | -0.2602 | 1.3038 | 0.7223 | -0.5514 | -0.1405 |
| Mg1 | y | -0.4905 | 0.1068 | 0.6773 | -0.9124 | 0.3011 | 0.3046 |
| Mg1 | z | -1.9189 | 0.3815 | 0.4626 | -0.3864 | 0.3693 | 0.3718 |
| Hg1 | x | -2.6895 | -1.8018 | -1.4924 | 0.7010 | 0.3241 | 0.7293 |
| Hg1 | y | 1.7267 | -0.1725 | -1.4957 | 2.2395 | 0.8361 | -0.0401 |
| Hg1 | z | 2.3240 | 2.7422 | 6.7644 | 0.6383 | -0.6308 | 1.1851 |
| Hg2 | x | 2.5543 | 1.0060 | 0.8888 | 0.2117 | 0.2649 | 0.5384 |
| Hg2 | y | -0.9753 | -3.4579 | 0.2150 | 0.2749 | -0.0448 | -0.4761 |
| Hg2 | z | 3.1678 | 2.5758 | 2.2991 | -0.2156 | 0.5217 | 0.2515 |

Summing over the atoms with a mode's eigenvector, over the roots of the masses, gives its Raman tensor, in Å²/√amu. A degenerate mode has one for each partner.

| cm⁻¹ | Symmetry | xx | yy | zz | yz | xz | xy |
| --- | --- | --- | --- | --- | --- | --- | --- |
| 51.7 | A | -0.017 | -0.038 | 0.338 | -0.056 | -0.127 | 0.049 |
| 56.4 | A | -0.012 | -0.036 | -0.172 | 0.009 | -0.067 | -0.118 |
| 69.1 | A | -0.139 | -0.152 | -0.173 | 0.167 | 0.004 | -0.018 |
| 77.5 | A | -0.114 | -0.243 | -0.231 | -0.002 | -0.043 | 0.025 |
| 82.7 | A | 0.062 | -0.258 | -0.105 | -0.020 | 0.028 | 0.034 |
| 89.5 | A | -0.039 | -0.117 | -0.265 | -0.023 | 0.017 | -0.032 |
| 100.2 | A | 0.031 | -0.192 | 0.046 | -0.067 | -0.012 | -0.011 |
| 101.9 | A | 0.277 | 0.145 | 0.198 | -0.030 | -0.030 | -0.011 |
| 126.0 | A | -0.048 | -0.069 | 0.076 | -0.054 | -0.005 | 0.082 |
| 133.5 | A | 0.169 | -0.091 | 0.216 | -0.116 | -0.134 | 0.091 |
| 134.7 | A | 0.164 | 0.072 | 0.052 | 0.093 | 0.006 | 0.007 |
| 139.2 | A | 0.303 | 0.153 | 0.333 | -0.002 | -0.144 | 0.066 |
| 151.7 | A | 0.299 | 0.060 | 0.253 | -0.017 | 0.007 | 0.226 |
| 158.8 | A | 0.002 | 0.020 | 0.153 | -0.013 | -0.105 | -0.004 |
| 172.6 | A | -0.245 | 0.008 | -0.130 | 0.064 | -0.089 | 0.049 |
| 183.1 | A | 0.125 | -0.182 | -0.050 | 0.149 | 0.021 | 0.146 |
| 188.1 | A | 0.339 | 0.198 | 0.256 | 0.024 | -0.061 | 0.025 |
| 193.6 | A | 0.538 | 0.304 | 0.260 | 0.181 | 0.071 | 0.261 |
| 196.5 | A | -0.261 | 0.066 | -0.174 | 0.063 | -0.082 | -0.097 |
| 213.6 | A | 0.071 | 0.363 | -0.114 | -0.256 | -0.171 | 0.016 |
| 221.1 | A | -0.382 | -0.586 | -0.581 | 0.048 | 0.055 | 0.082 |
| 235.0 | A | -0.093 | 0.041 | 0.089 | 0.211 | 0.099 | 0.034 |
| 239.1 | A | -0.120 | -0.173 | -0.250 | -0.166 | -0.027 | -0.025 |
| 246.2 | A | 0.305 | 0.235 | 0.060 | 0.047 | 0.007 | -0.147 |
| 267.1 | A | 0.017 | -0.169 | -0.015 | -0.087 | -0.079 | -0.146 |
| 279.3 | A | 0.069 | 0.225 | -0.209 | 0.074 | -0.049 | -0.082 |
| 286.2 | A | 0.472 | 0.675 | 0.219 | 0.158 | -0.015 | -0.178 |
| 301.5 | A | -0.130 | -0.178 | -0.318 | -0.159 | 0.008 | 0.078 |
| 311.1 | A | 0.174 | 0.194 | 0.226 | 0.057 | 0.214 | 0.089 |
| 320.4 | A | -0.125 | 0.074 | -0.342 | 0.022 | -0.079 | -0.038 |
| 330.7 | A | 0.137 | 0.223 | 0.163 | 0.035 | -0.035 | -0.020 |
| 348.0 | A | -0.037 | -0.164 | 0.174 | 0.153 | -0.049 | 0.024 |
| 349.3 | A | 0.517 | 0.480 | 0.519 | -0.113 | -0.031 | 0.035 |
| 354.3 | A | -0.017 | -0.079 | -0.037 | -0.095 | -0.021 | 0.125 |
| 376.9 | A | 0.224 | 0.603 | 0.247 | -0.006 | 0.117 | 0.062 |
| 393.3 | A | 0.139 | 0.275 | 0.359 | 0.108 | 0.159 | 0.086 |
| 407.1 | A | 0.503 | -0.073 | 0.039 | -0.057 | -0.194 | 0.002 |
| 420.6 | A | 0.159 | 0.028 | 0.237 | 0.104 | -0.034 | 0.011 |
| 425.3 | A | -0.205 | 0.231 | 0.234 | 0.064 | -0.120 | 0.101 |
| 429.1 | A | 0.354 | 0.693 | 0.616 | 0.036 | 0.051 | 0.007 |
| 457.9 | A | 0.322 | 0.557 | 0.472 | 0.291 | -0.076 | 0.117 |
| 465.6 | A | 0.420 | 0.421 | 0.315 | 0.055 | -0.018 | -0.186 |
| 480.0 | A | 0.100 | -0.059 | -0.053 | 0.318 | -0.090 | -0.080 |
| 497.0 | A | 0.209 | 0.407 | 0.143 | -0.270 | -0.085 | 0.034 |
| 505.6 | A | 0.137 | 0.463 | 0.318 | 0.079 | 0.060 | 0.048 |
| 523.2 | A | 0.268 | 0.528 | 0.584 | 0.107 | 0.104 | -0.051 |
| 527.8 | A | -0.285 | 0.124 | 0.005 | -0.002 | 0.073 | 0.023 |
| 550.3 | A | 0.920 | 0.865 | 0.515 | 0.355 | -0.125 | -0.032 |
| 564.0 | A | -0.115 | 0.032 | 0.028 | 0.118 | -0.006 | -0.046 |
| 574.2 | A | 0.061 | 0.433 | 0.328 | 0.080 | -0.016 | -0.001 |
| 594.6 | A | 0.906 | 0.862 | 0.952 | 0.581 | -0.204 | -0.353 |
| 599.9 | A | -0.302 | -0.027 | -0.180 | -0.137 | 0.350 | 0.082 |
| 608.9 | A | -0.299 | -0.205 | -0.095 | 0.097 | 0.081 | 0.085 |
| 622.5 | A | -0.654 | -0.715 | -0.033 | -0.264 | 0.175 | 0.257 |
| 637.6 | A | -0.289 | -0.454 | -0.235 | -0.122 | -0.064 | -0.083 |
| 647.0 | A | -0.073 | -0.199 | -0.377 | -0.166 | -0.024 | 0.095 |
| 653.2 | A | 0.249 | 0.300 | 0.542 | 0.478 | -0.285 | -0.044 |
| 663.7 | A | -0.678 | -0.450 | -0.887 | -0.604 | 0.472 | 0.310 |
| 668.3 | A | -0.154 | -0.148 | -0.212 | -0.136 | 0.201 | 0.329 |
| 676.3 | A | 0.203 | -0.026 | 0.011 | -0.212 | 0.231 | 0.287 |
| 680.2 | A | -0.281 | -0.008 | -0.486 | -0.146 | 0.127 | 0.156 |
| 688.6 | A | 0.364 | 0.392 | 0.532 | 0.342 | -0.200 | -0.238 |
| 702.9 | A | -0.115 | -0.134 | 0.330 | -0.203 | 0.077 | -0.068 |
| 708.3 | A | -0.655 | -0.657 | -0.965 | -0.249 | 0.160 | 0.025 |
| 723.0 | A | -0.419 | 0.050 | -0.200 | -0.038 | 0.066 | 0.140 |
| 725.6 | A | 0.507 | 0.157 | 0.647 | -0.087 | -0.201 | -0.184 |
| 739.4 | A | 0.288 | 0.445 | 0.053 | 0.137 | 0.176 | -0.124 |
| 763.8 | A | 0.532 | 0.456 | 0.193 | -0.043 | 0.019 | 0.066 |
| 775.4 | A | 0.341 | 0.293 | 0.332 | 0.381 | -0.170 | -0.052 |
| 806.3 | A | -0.003 | 0.233 | 0.201 | -0.050 | 0.142 | 0.212 |
| 827.1 | A | -0.464 | 0.452 | -0.219 | 0.155 | -0.348 | -0.135 |
| 831.5 | A | 0.255 | -0.059 | 0.261 | -0.254 | -0.017 | -0.227 |
| 856.5 | A | 0.181 | -0.282 | -0.067 | -0.182 | 0.210 | -0.270 |
| 875.4 | A | 0.024 | -0.041 | 0.270 | -0.115 | -0.452 | -0.394 |
| 897.9 | A | 0.093 | 0.516 | -0.116 | 0.100 | 0.058 | -0.178 |
| 914.2 | A | -0.285 | -0.916 | -0.308 | 0.081 | 0.283 | 0.193 |
| 921.0 | A | -0.221 | 0.218 | 0.542 | -0.173 | -0.437 | -0.017 |
| 930.7 | A | 0.497 | 0.740 | 0.417 | 0.177 | -0.040 | 0.091 |
| 959.0 | A | 0.284 | -0.218 | -0.345 | -0.056 | -0.094 | 0.002 |
| 1001.6 | A | 0.092 | -0.459 | -0.695 | 0.229 | 0.169 | -0.263 |
| 1012.8 | A | 0.184 | -0.283 | 0.233 | -0.155 | -0.173 | 0.028 |
| 1042.5 | A | 0.123 | -0.220 | -0.071 | 0.243 | -0.266 | 0.024 |
| 1073.3 | A | 1.006 | -0.132 | -0.020 | 0.188 | 0.389 | 0.141 |
| 1087.2 | A | -0.870 | 0.365 | 0.294 | -0.673 | 0.228 | -0.292 |
| 1098.6 | A | 0.487 | -0.383 | 0.040 | 0.473 | 0.141 | 0.252 |
| 1134.3 | A | -0.106 | 0.450 | -0.279 | 0.053 | -0.051 | -0.016 |
| 1163.0 | A | 0.177 | 0.232 | -0.438 | -0.416 | -0.212 | 0.065 |
| 1174.0 | A | -0.885 | 0.730 | 0.292 | 0.756 | 0.568 | 0.503 |
| 1241.0 | A | -0.039 | -0.495 | 0.144 | -0.308 | 0.038 | -0.188 |
| 1273.2 | A | 0.379 | -0.114 | -0.166 | -0.098 | -0.184 | 0.388 |
| 1278.4 | A | -1.194 | -0.025 | -1.421 | 0.175 | 0.272 | 0.008 |
| 1311.2 | A | -0.366 | 0.524 | -0.499 | -1.148 | -0.080 | 0.253 |
| 1322.6 | A | -0.262 | 0.330 | 0.152 | -0.272 | -0.220 | 0.080 |
| 1339.7 | A | 0.661 | -0.381 | -0.311 | -0.569 | -0.389 | -0.873 |
| 1348.7 | A | -0.109 | 0.695 | -0.475 | 0.087 | 0.784 | 0.269 |
| 1371.2 | A | -0.212 | 1.022 | 0.295 | 0.014 | -0.321 | -0.715 |
| 1381.9 | A | -0.315 | -0.129 | -0.798 | -0.117 | 0.180 | 0.127 |
| 1395.6 | A | -0.002 | 0.147 | 1.315 | 0.078 | -0.406 | -0.018 |
| 1402.4 | A | -0.515 | 0.057 | -0.261 | -0.128 | -0.022 | 0.039 |
| 1406.6 | A | -0.308 | 0.303 | -0.607 | -0.596 | 0.198 | 0.547 |
| 1428.2 | A | -0.899 | -0.697 | -1.038 | 0.502 | -0.180 | 0.073 |
| 1445.1 | A | -0.177 | 0.305 | 0.195 | 0.006 | -0.593 | -0.509 |
| 1464.3 | A | 0.736 | 1.004 | -0.250 | -0.362 | 0.254 | 0.644 |
| 1489.7 | A | -0.513 | 0.926 | 0.589 | 0.542 | -0.381 | 0.262 |
| 1505.3 | A | 0.104 | 0.559 | -1.395 | 0.456 | 0.533 | 0.064 |

## The lines of a powder

A powder sees only a tensor's mean a and its anisotropy γ, summed in squares over any partners. The activity, here for each primitive cell, is 45a² + 7γ², and the depolarisation ratio is 3γ²/(45a² + 4γ²), which is 0.75 unless the mode keeps the whole symmetry. For the strongest line, at 52 cm⁻¹ (A), a² = 0.0089 and γ² = 0.1987 Å⁴/amu, so 45a² + 7γ² = 1.79. A line's area is the activity times (ν₀ − ν)⁴ (n + 1)/ν, where ν₀ is the laser's 18,797 cm⁻¹ and n is the mode's occupation, here 3.551 at 300 K. These modes include polar ones. Light that is sent straight back makes a wave along its own path, whose field mixes those modes and moves some of their scattering to other frequencies. So the waves were found for 300 directions, and each one's scattering was shared among the modes that it is made of, with a weight of 1/(1 + (Δ/15 cm⁻¹)⁴) for its distance Δ from each. That usually lowers a polar line's activity, and mixing can raise it. The depolarisation ratios are those of the plain tensors. For this line the activity that is seen becomes 1.76. As the share of the light that is sent straight back, this line's is 29.3 × 10⁻⁹ per cm and steradian.

| cm⁻¹ | Symmetry | a² | γ² | Activity (Å⁴/amu) | Activity seen | Depolarisation | Area (strongest = 100) | Kinetic energy and motion |
| --- | --- | --- | --- | --- | --- | --- | --- | --- |
| 51.7 | A | 0.0089 | 0.199 | 1.79 | 1.76 | 0.50 | 100.0 | Hg 88% |
| 56.4 | A | 0.0054 | 0.0779 | 0.787 | 0.678 | 0.42 | 32.7 | Hg 59%, O 30% |
| 69.1 | A | 0.0239 | 0.0857 | 1.68 | 1.50 | 0.18 | 49.4 | Hg 66%, O 25% |
| 77.5 | A | 0.0385 | 0.0227 | 1.89 | 1.95 | 0.04 | 52.2 | O 58%, Hg 27%, B 15% |
| 82.7 | A | 0.0101 | 0.0838 | 1.04 | 1.10 | 0.32 | 26.1 | O 48%, Hg 37% |
| 89.5 | A | 0.0197 | 0.0453 | 1.21 | 1.18 | 0.13 | 24.3 | O 55%, Hg 30% |
| 100.2 | A | 0.0015 | 0.0675 | 0.538 | 0.841 | 0.60 | 14.1 | Hg 48%, O 41% |
| 101.9 | A | 0.0427 | 0.0190 | 2.05 | 1.82 | 0.03 | 29.5 | O 64%, Hg 21% |
| 126.0 | A | 0.0002 | 0.0475 | 0.341 | 0.402 | 0.72 | 4.5 | O 55%, Hg 27% |
| 133.5 | A | 0.0096 | 0.201 | 1.84 | 1.59 | 0.49 | 16.0 | O 81% |
| 134.7 | A | 0.0092 | 0.0370 | 0.675 | 0.765 | 0.20 | 7.6 | O 79% |
| 139.2 | A | 0.0692 | 0.103 | 3.84 | 3.80 | 0.09 | 35.5 | O 77%, B 16% |
| 151.7 | A | 0.0416 | 0.202 | 3.29 | 3.66 | 0.23 | 29.5 | O 78% |
| 158.8 | A | 0.0034 | 0.0542 | 0.533 | 0.572 | 0.44 | 4.3 | O 90% |
| 172.6 | A | 0.0150 | 0.0911 | 1.31 | 1.24 | 0.26 | 8.0 | O 85% |
| 183.1 | A | 0.0013 | 0.203 | 1.48 | 1.44 | 0.70 | 8.4 | O 88% |
| 188.1 | A | 0.0698 | 0.0295 | 3.35 | 3.91 | 0.03 | 21.9 | O 85% |
| 193.6 | A | 0.135 | 0.384 | 8.76 | 7.73 | 0.15 | 41.3 | O 73%, B 16% |
| 196.5 | A | 0.0151 | 0.146 | 1.70 | 2.10 | 0.35 | 11.0 | O 81% |
| 213.6 | A | 0.0114 | 0.459 | 3.73 | 3.80 | 0.59 | 17.3 | O 76%, B 16% |
| 221.1 | A | 0.267 | 0.0768 | 12.5 | 12.2 | 0.02 | 52.5 | O 75% |
| 235.0 | A | 0.0002 | 0.193 | 1.36 | 1.37 | 0.74 | 5.3 | O 88% |
| 239.1 | A | 0.0329 | 0.0998 | 2.18 | 2.09 | 0.16 | 7.9 | O 82% |
| 246.2 | A | 0.0400 | 0.120 | 2.64 | 2.63 | 0.16 | 9.5 | O 81% |
| 267.1 | A | 0.0031 | 0.136 | 1.09 | 1.20 | 0.60 | 3.8 | O 72% |
| 279.3 | A | 0.0008 | 0.189 | 1.36 | 2.95 | 0.72 | 8.8 | O 51%, Mg 39% |
| 286.2 | A | 0.207 | 0.327 | 11.6 | 10.4 | 0.09 | 30.0 | O 63%, Mg 26% |
| 301.5 | A | 0.0435 | 0.122 | 2.81 | 2.28 | 0.15 | 6.0 | O 57%, Mg 32% |
| 311.1 | A | 0.0391 | 0.173 | 2.97 | 2.86 | 0.21 | 7.2 | O 82% |
| 320.4 | A | 0.0171 | 0.154 | 1.85 | 1.81 | 0.33 | 4.4 | O 82% |
| 330.7 | A | 0.0304 | 0.0143 | 1.47 | 1.28 | 0.03 | 3.0 | O 73%, B 15% |
| 348.0 | A | 0.0001 | 0.167 | 1.17 | 1.28 | 0.75 | 2.7 | O 81%, B 16% |
| 349.3 | A | 0.256 | 0.0465 | 11.8 | 11.8 | 0.01 | 25.1 | O 86% |
| 354.3 | A | 0.0020 | 0.0780 | 0.635 | 0.622 | 0.58 | 1.3 | O 73%, B 16% |
| 376.9 | A | 0.128 | 0.188 | 7.09 | 7.26 | 0.09 | 13.9 | O 73%, Mg 17% |
| 393.3 | A | 0.0665 | 0.170 | 4.18 | 4.14 | 0.14 | 7.4 | O 68%, Mg 20% |
| 407.1 | A | 0.0244 | 0.402 | 3.91 | 3.73 | 0.45 | 6.4 | O 77% |
| 420.6 | A | 0.0201 | 0.0698 | 1.39 | 1.61 | 0.18 | 2.6 | O 76% |
| 425.3 | A | 0.0075 | 0.277 | 2.28 | 2.27 | 0.58 | 3.7 | O 74% |
| 429.1 | A | 0.307 | 0.107 | 14.6 | 14.2 | 0.02 | 22.6 | O 85%, B 15% |
| 457.9 | A | 0.203 | 0.355 | 11.6 | 13.5 | 0.10 | 19.6 | O 77%, B 21% |
| 465.6 | A | 0.148 | 0.125 | 7.56 | 5.81 | 0.05 | 8.3 | O 77%, B 22% |
| 480.0 | A | 0 | 0.371 | 2.60 | 2.58 | 0.75 | 3.5 | O 79%, B 20% |
| 497.0 | A | 0.0640 | 0.300 | 4.98 | 4.87 | 0.22 | 6.3 | O 68%, B 27% |
| 505.6 | A | 0.0936 | 0.117 | 5.03 | 5.31 | 0.08 | 6.7 | O 75%, B 25% |
| 523.2 | A | 0.211 | 0.160 | 10.6 | 11.6 | 0.05 | 14.0 | O 79%, B 20% |
| 527.8 | A | 0.0027 | 0.151 | 1.17 | 1.19 | 0.63 | 1.4 | O 70%, B 29% |
| 550.3 | A | 0.588 | 0.573 | 30.5 | 30.5 | 0.06 | 34.6 | O 76%, B 23% |
| 564.0 | A | 0.0003 | 0.0693 | 0.499 | 0.661 | 0.71 | 0.7 | O 61%, B 37% |
| 574.2 | A | 0.0751 | 0.130 | 4.29 | 3.77 | 0.10 | 4.0 | O 69%, B 30% |
| 594.6 | A | 0.822 | 1.52 | 47.6 | 43.3 | 0.11 | 44.4 | O 69%, B 29% |
| 599.9 | A | 0.0289 | 0.500 | 4.80 | 7.54 | 0.45 | 7.6 | O 72%, B 28% |
| 608.9 | A | 0.0399 | 0.101 | 2.50 | 2.06 | 0.14 | 2.0 | O 68%, B 31% |
| 622.5 | A | 0.218 | 0.926 | 16.3 | 17.4 | 0.21 | 16.8 | B 61%, O 39% |
| 637.6 | A | 0.107 | 0.117 | 5.61 | 5.53 | 0.07 | 5.2 | B 56%, O 44% |
| 647.0 | A | 0.0467 | 0.181 | 3.37 | 5.16 | 0.19 | 4.7 | B 63%, O 36% |
| 653.2 | A | 0.132 | 1.01 | 13.0 | 12.9 | 0.30 | 11.7 | B 60%, O 40% |
| 663.7 | A | 0.451 | 2.20 | 35.7 | 32.8 | 0.23 | 29.1 | O 55%, B 44% |
| 668.3 | A | 0.0293 | 0.506 | 4.86 | 4.56 | 0.45 | 4.0 | B 64%, O 36% |
| 676.3 | A | 0.0039 | 0.589 | 4.30 | 5.53 | 0.70 | 4.8 | B 52%, O 48% |
| 680.2 | A | 0.0667 | 0.357 | 5.50 | 4.26 | 0.24 | 3.7 | B 55%, O 45% |
| 688.6 | A | 0.184 | 0.665 | 12.9 | 12.1 | 0.18 | 10.3 | B 61%, O 39% |
| 702.9 | A | 0.0007 | 0.363 | 2.57 | 3.52 | 0.73 | 2.9 | O 54%, B 46% |
| 708.3 | A | 0.576 | 0.361 | 28.4 | 24.0 | 0.04 | 19.6 | B 53%, O 46% |
| 723.0 | A | 0.0361 | 0.241 | 3.31 | 5.24 | 0.28 | 4.2 | B 54%, O 45% |
| 725.6 | A | 0.191 | 0.436 | 11.6 | 9.42 | 0.13 | 7.5 | O 57%, B 43% |
| 739.4 | A | 0.0688 | 0.312 | 5.28 | 6.19 | 0.22 | 4.8 | O 70%, B 30% |
| 763.8 | A | 0.155 | 0.115 | 7.78 | 8.20 | 0.05 | 6.1 | O 92% |
| 775.4 | A | 0.104 | 0.533 | 8.40 | 8.39 | 0.24 | 6.1 | O 86% |
| 806.3 | A | 0.0206 | 0.252 | 2.69 | 2.96 | 0.39 | 2.1 | O 67%, B 33% |
| 827.1 | A | 0.0060 | 1.16 | 8.42 | 7.26 | 0.71 | 4.9 | O 78%, B 22% |
| 831.5 | A | 0.0232 | 0.451 | 4.20 | 4.31 | 0.48 | 2.9 | O 84%, B 15% |
| 856.5 | A | 0.0031 | 0.611 | 4.42 | 4.24 | 0.71 | 2.7 | O 67%, B 33% |
| 875.4 | A | 0.0071 | 1.20 | 8.71 | 8.52 | 0.70 | 5.3 | O 62%, B 38% |
| 897.9 | A | 0.0271 | 0.447 | 4.35 | 7.29 | 0.45 | 4.4 | B 57%, O 42%; stretches B–O |
| 914.2 | A | 0.253 | 0.756 | 16.7 | 11.2 | 0.16 | 6.6 | O 68%, B 32%; stretches B–O |
| 921.0 | A | 0.0323 | 1.10 | 9.17 | 7.97 | 0.56 | 4.7 | B 53%, O 47%; stretches B–O |
| 930.7 | A | 0.304 | 0.209 | 15.1 | 13.6 | 0.04 | 7.9 | O 58%, B 42%; stretches B–O |
| 959.0 | A | 0.0086 | 0.368 | 2.96 | 2.30 | 0.59 | 1.3 | O 56%, B 44%; stretches B–O |
| 1001.6 | A | 0.125 | 0.940 | 12.2 | 11.3 | 0.30 | 6.0 | O 62%, B 38%; stretches B–O |
| 1012.8 | A | 0.0020 | 0.408 | 2.95 | 4.53 | 0.71 | 2.4 | B 55%, O 45%; stretches B–O |
| 1042.5 | A | 0.0031 | 0.480 | 3.50 | 3.62 | 0.70 | 1.8 | O 63%, B 37%; stretches B–O |
| 1073.3 | A | 0.0808 | 1.80 | 16.2 | 16.3 | 0.50 | 7.9 | O 64%, B 36%; stretches B–O |
| 1087.2 | A | 0.0050 | 3.21 | 22.7 | 13.8 | 0.74 | 6.5 | O 58%, B 42%; stretches B–O |
| 1098.6 | A | 0.0023 | 1.49 | 10.5 | 11.8 | 0.74 | 5.6 | O 68%, B 32%; stretches B–O |
| 1134.3 | A | 0.0005 | 0.453 | 3.19 | 1.89 | 0.74 | 0.9 | O 57%, B 43%; stretches B–O |
| 1163.0 | A | 0.0001 | 1.08 | 7.58 | 11.0 | 0.75 | 4.8 | B 62%, O 38%; stretches B–O |
| 1174.0 | A | 0.0021 | 5.53 | 38.8 | 27.2 | 0.75 | 11.7 | B 70%, O 30%; stretches B–O |
| 1241.0 | A | 0.0170 | 0.720 | 5.81 | 6.30 | 0.59 | 2.5 | B 68%, O 32%; stretches B–O |
| 1273.2 | A | 0.0011 | 0.852 | 6.02 | 8.18 | 0.74 | 3.2 | B 67%, O 33%; stretches B–O |
| 1278.4 | A | 0.775 | 2.00 | 48.9 | 39.7 | 0.14 | 15.3 | B 72%, O 28%; stretches B–O |
| 1311.2 | A | 0.0130 | 5.09 | 36.2 | 34.2 | 0.73 | 12.8 | B 74%, O 26%; stretches B–O |
| 1322.6 | A | 0.0054 | 0.664 | 4.89 | 6.15 | 0.69 | 2.3 | B 64%, O 36%; stretches B–O |
| 1339.7 | A | 0.0001 | 4.73 | 33.1 | 23.4 | 0.75 | 8.5 | B 70%, O 30%; stretches B–O |
| 1348.7 | A | 0.0014 | 3.16 | 22.2 | 13.9 | 0.75 | 5.0 | B 69%, O 31%; stretches B–O |
| 1371.2 | A | 0.136 | 3.00 | 27.1 | 24.0 | 0.50 | 8.5 | B 75%, O 25%; stretches B–O |
| 1381.9 | A | 0.172 | 0.545 | 11.5 | 7.69 | 0.17 | 2.7 | B 69%, O 31%; stretches B–O |
| 1395.6 | A | 0.237 | 2.07 | 25.2 | 12.5 | 0.33 | 4.3 | B 71%, O 29%; stretches B–O |
| 1402.4 | A | 0.0575 | 0.301 | 4.70 | 8.62 | 0.24 | 2.9 | B 70%, O 30%; stretches B–O |
| 1406.6 | A | 0.0416 | 2.73 | 21.0 | 17.7 | 0.64 | 6.0 | B 72%, O 28%; stretches B–O |
| 1428.2 | A | 0.771 | 0.958 | 41.4 | 36.7 | 0.07 | 12.2 | B 67%, O 33%; stretches B–O |
| 1445.1 | A | 0.0116 | 2.02 | 14.7 | 17.7 | 0.70 | 5.8 | B 67%, O 33%; stretches B–O |
| 1464.3 | A | 0.247 | 3.14 | 33.1 | 28.3 | 0.40 | 9.1 | B 71%, O 29%; stretches B–O |
| 1489.7 | A | 0.112 | 3.22 | 27.6 | 24.3 | 0.54 | 7.7 | B 63%, O 37%; stretches B–O |
| 1505.3 | A | 0.0595 | 4.62 | 35.1 | 9.78 | 0.66 | 3.0 | B 67%, O 33%; stretches B–O |

The Raman tensors are static ones, which hold for a laser well below the crystal's electronic transitions. On its k-mesh, r²SCAN+rVV10 gives 2.74 eV for both the gap and the smallest direct gap. The r²SCAN run for the field gives a gap of 2.77 eV on its own mesh. HSE06 gives 3.96 eV, on the mesh of its run in a field. The laser's 2.33 eV is 0.41 eV below the smallest calculated gap, where the approach to resonance can already strengthen some lines more than others.

These gaps are only a guide to where absorption starts, since semilocal functionals tend to make gaps too small, a k-mesh can miss the band edges, and excitons are left out. The modes' frequencies and symmetries don't depend on the laser, but the strengths are those of scattering far from resonance, and a spectrum measured with this laser may have different ones.

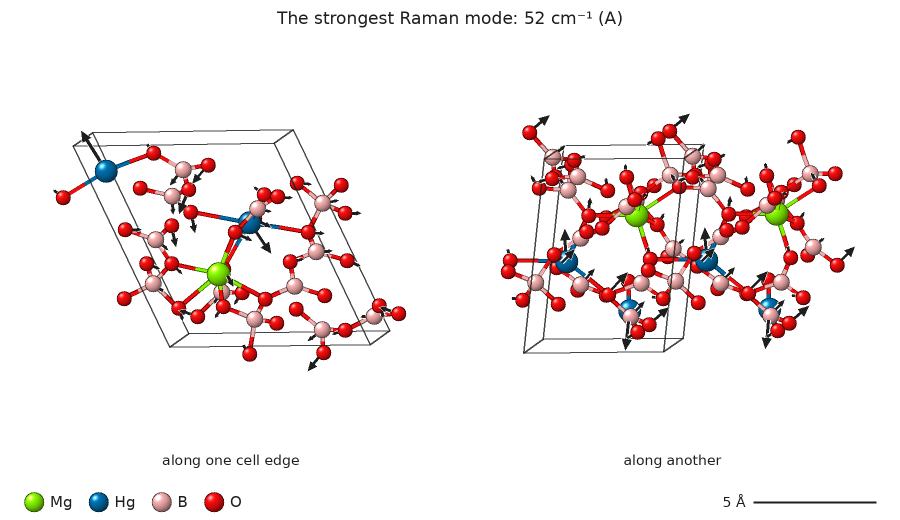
The strongest Raman mode of polymorph F1 of MgHg2B12O21, at 52 cm⁻¹ (A). Its kinetic energy and motion: Hg 88%. The arrows give the atoms' displacements, much enlarged and seen along two edges of the cell. Those under 15% of the largest are left out.

With each line a Lorentzian of 6 cm⁻¹, an assumed width, the spectrum's peaks are as follows, in % of the tallest.

| cm⁻¹ | Height |
| --- | --- |
| 52 | 100.0 |
| 69 | 55.5 |
| 78 | 61.1 |
| 89 | 32.8 |
| 102 | 40.2 |
| 135 | 31.4 |
| 139 | 39.8 |
| 152 | 30.4 |
| 173 | 11.0 |
| 189 | 33.2 |
| 194 | 48.5 |
| 214 | 24.2 |
| 221 | 50.4 |
| 239 | 12.3 |
| 246 | 11.4 |
| 267 | 5.5 |
| 286 | 28.8 |
| 302 | 7.7 |
| 311 | 8.3 |
| 320 | 5.7 |
| 331 | 4.3 |
| 349 | 25.3 |
| 377 | 13.2 |
| 393 | 7.8 |
| 407 | 7.0 |
| 429 | 22.3 |
| 458 | 19.0 |
| 465 | 10.4 |
| 480 | 4.4 |
| 497 | 7.0 |
| 506 | 7.5 |
| 523 | 13.8 |
| 550 | 31.5 |
| 574 | 5.4 |
| 594 | 41.7 |
| 622 | 16.3 |
| 638 | 6.8 |
| 653 | 14.1 |
| 664 | 28.8 |
| 676 | 8.5 |
| 688 | 11.1 |
| 708 | 19.0 |
| 725 | 10.1 |
| 739 | 5.2 |
| 764 | 6.1 |
| 775 | 6.0 |
| 806 | 2.2 |
| 828 | 5.4 |
| 856 | 2.8 |
| 876 | 5.0 |
| 898 | 4.4 |
| 914 | 7.0 |
| 921 | 5.9 |
| 931 | 7.7 |
| 959 | 1.4 |
| 1002 | 5.6 |
| 1013 | 2.6 |
| 1042 | 1.8 |
| 1073 | 7.4 |
| 1087 | 6.5 |
| 1098 | 5.5 |
| 1134 | 1.0 |
| 1163 | 5.1 |
| 1174 | 10.8 |
| 1241 | 2.5 |
| 1278 | 14.6 |
| 1311 | 11.8 |
| 1322 | 3.2 |
| 1340 | 8.4 |
| 1348 | 5.6 |
| 1371 | 8.1 |
| 1382 | 3.4 |
| 1396 | 5.1 |
| 1406 | 7.0 |
| 1428 | 11.3 |
| 1445 | 5.8 |
| 1464 | 8.5 |
| 1490 | 7.1 |
| 1505 | 3.1 |

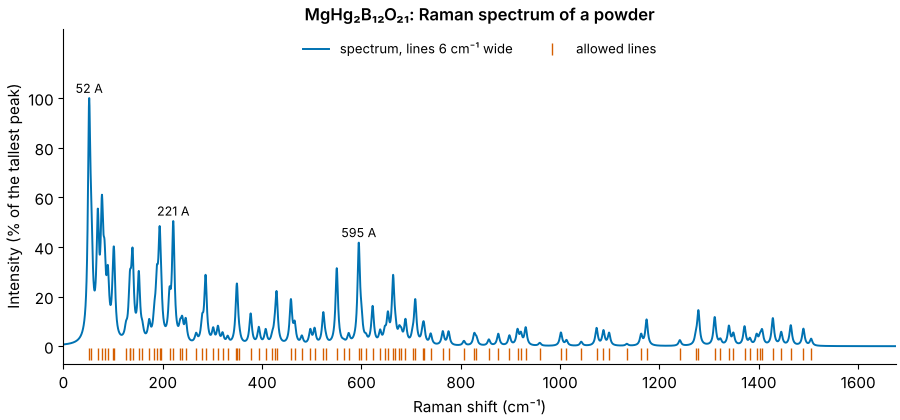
The Stokes Raman spectrum of a powder of polymorph F1 of MgHg2B12O21, for a laser at 532 nm and 300 K, with resonance left out, with an assumed width of 6 cm⁻¹. The ticks mark every real line that symmetry allows.

## Error bars

The program's estimate of 0.0069 Å² is 0% of the largest slope, 6.76 Å². An area goes as a slope's square, so the strongest lines' areas are within about 1%, and weak lines' less well.

The error bars are numerical, and rounded up. They leave out the functional's own error, which is usually the larger, and all effects of temperature.

```
Our DFT code, r²SCAN, the Raman tensors by third-order perturbation theory: 36 atoms (P1 at rest), 4×3×3 k-points, 500 eV, 16 s on one NVIDIA H100 GPU
```

## Limits

The polarisability is the static one. Widths are assumed, and overtones and longitudinal lines are left out.
